# Powder patterns and thermal motion: Fe5Pd4O2F14, polymorph S1

DFT here is VASP in r²SCAN+rVV10.

The nominal charges in Fe5Pd4O2F14 are Fe +2, Pd +2, O -2 and F -1.

The phonons here are calculated in the learned interatomic potential that was used for the structure search.

A powder pattern is how a laboratory would recognise the phase. The lines' places follow from the cell by Bragg's law, λ = 2d sin θ, and their strengths from the structure factor F = Σ f·exp(−2π² g·U·g)·exp(2πi g·r), summed over the atoms. Here g is the reciprocal vector of length 1/d, r an atom's place, U its tensor of mean square displacements, and f its scattering strength. For X-rays f starts at the atomic number and falls with sin θ/λ, and for neutrons it's a fixed length, which doesn't grow with the atomic number. Both come from standard tables for neutral, natural atoms. The wavelength is set to λ = 1.5406 Å (copper Kα₁) throughout.

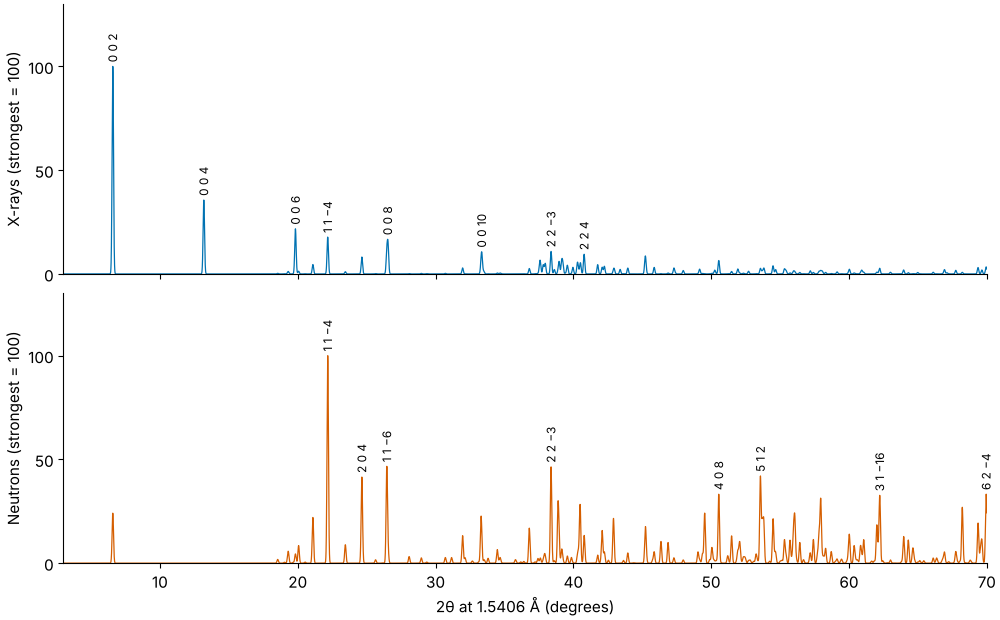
The calculated powder pattern of S1, for X-rays (top) and neutrons (bottom). Lines are given a full width of 0.12°, and some strong peaks are labelled, in the conventional cell of S1, by the reflection that adds the most at their top.

## Polymorph S1

DFT's static cell, in C2/c, has a = 9.240, b = 5.544 and c = 26.754 Å, with α = 90.0°, β = 96.8° and γ = 90.0°. The thermal strain comes from the learned potential's phonons in twelve strained cells. To first order it is the elastic compliance times Σ E·γ/V, where E is a mode's energy with its zero-point part, γ its Grüneisen tensor and V the volume. At 300 K that gives 0.15%, 0.93% and 0.95% along a, b and c. The cell then has a = 9.254, b = 5.595 and c = 27.007 Å, with α = 90.0°, β = 96.5° and γ = 90.0°, which is 2.1% larger in volume. The fractional coordinates are left as DFT's.

### Thermal motion

An atom of mass m has U = Σ E·e·e*/(m·ω²), averaged over the mesh's wave vectors and summed over the branches, where E is a mode's energy with its zero-point part and e the atom's part of its eigenvector. These come from the learned potential's harmonic phonons, on a mesh of 12×12×2. A finite mesh misses a little of the longest waves' motion. At 300 K the distinct sites have the following, in Å², with B = 8π²U for the mean.

| Element and Wyckoff letter | x | y | z | Least U | Middle | Greatest | Mean U | B |
| --- | --- | --- | --- | --- | --- | --- | --- | --- |
| O f | 0.6580 | 0.0632 | 0.7024 | 0.0073 | 0.0092 | 0.0104 | 0.0090 | 0.71 |
| F f | 0.9102 | 0.3051 | 0.5172 | 0.0071 | 0.0178 | 0.0230 | 0.0160 | 1.26 |
| F f | 0.1816 | 0.8978 | 0.0373 | 0.0060 | 0.0166 | 0.0222 | 0.0150 | 1.18 |
| F f | 0.4429 | 0.6797 | 0.0581 | 0.0074 | 0.0158 | 0.0208 | 0.0147 | 1.16 |
| F f | 0.9489 | 0.4048 | 0.8916 | 0.0065 | 0.0209 | 0.0231 | 0.0168 | 1.33 |
| F f | 0.7652 | 0.7802 | 0.0961 | 0.0077 | 0.0193 | 0.0310 | 0.0193 | 1.53 |
| F f | 0.1908 | 0.6569 | 0.8651 | 0.0080 | 0.0168 | 0.0226 | 0.0158 | 1.25 |
| F f | 0.0588 | 0.0592 | 0.8241 | 0.0086 | 0.0124 | 0.0255 | 0.0155 | 1.22 |
| Fe f | 0.7581 | 0.5228 | 0.3566 | 0.0069 | 0.0072 | 0.0088 | 0.0077 | 0.60 |
| Fe f | 0.6332 | 0.9965 | 0.4272 | 0.0060 | 0.0070 | 0.0078 | 0.0069 | 0.55 |
| Fe a | 0.0000 | 0.0000 | 0.0000 | 0.0058 | 0.0066 | 0.0075 | 0.0066 | 0.52 |
| Pd f | 0.7504 | 0.3152 | 0.7491 | 0.0053 | 0.0068 | 0.0099 | 0.0073 | 0.58 |
| Pd e | 0.0000 | 0.5634 | 0.7500 | 0.0051 | 0.0070 | 0.0103 | 0.0074 | 0.59 |
| Pd e | 0.5000 | 0.4386 | 0.2500 | 0.0046 | 0.0069 | 0.0098 | 0.0071 | 0.56 |

| T (K) | Mean U of O | Mean U of F | Mean U of Fe | Mean U of Pd |
| --- | --- | --- | --- | --- |
| 0 | 0.0029 | 0.0045 | 0.0016 | 0.0013 |
| 100 | 0.0043 | 0.0069 | 0.0029 | 0.0027 |
| 200 | 0.0065 | 0.0113 | 0.0050 | 0.0050 |
| 300 | 0.0090 | 0.0162 | 0.0072 | 0.0073 |
| 400 | 0.0115 | 0.0211 | 0.0094 | 0.0097 |
| 600 | 0.0168 | 0.0313 | 0.0140 | 0.0144 |
| 900 | 0.0249 | 0.0466 | 0.0209 | 0.0215 |

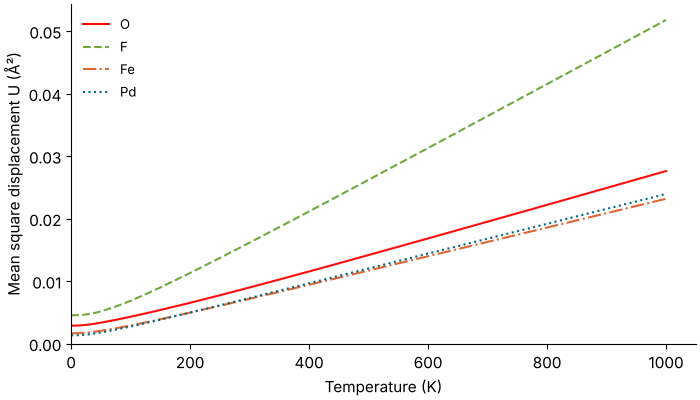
The harmonic mean square displacement along one direction in S1, averaged over directions and over each element's atoms. What remains at 0 K is zero-point motion.

### The strongest X-ray line, worked through

For 0 0 2, d = 13.4179 Å, so 2θ = 6.58° and sin θ/λ = 0.0373 per Å. Each element's sum is over its atoms in the calculated cell of 50, and holds their phases and thermal factors.

| Element | f (electrons) | Sum, real part | Imaginary part |
| --- | --- | --- | --- |
| O | 7.89 | −3.302 | 0.000 |
| F | 8.90 | 9.801 | 0.000 |
| Fe | 25.60 | 3.520 | 0.000 |
| Pd | 45.57 | −7.991 | 0.000 |

Adding f times each sum gives |F| = 212.9 electrons. The line's strength is |F|² times the number of equivalent reflections, 2, times the Lorentz and polarisation factor (1 + cos²2θ)/(sin²θ·cos θ) = 603.9. Neutrons have the same form without the factor 1 + cos²2θ.

### Lines

From 2θ = 3.1° to 70°, 169 distinct reflections reach 1% of the strongest for X-rays or for neutrons. These are the 150 strongest. Reflections that overlap are listed apart.

| h k l | d (Å) | 2θ (°) | Equivalents | X-ray F (electrons) | X-ray strength (strongest = 100) | Neutron F (fm) | Neutron strength (strongest = 100) |
| --- | --- | --- | --- | --- | --- | --- | --- |
| 0 0 2 | 13.4179 | 6.58 | 2 | 212.9 | 100.0 | 22.3 | 24.3 |
| 0 0 4 | 6.7090 | 13.19 | 2 | 255.9 | 35.6 | 1.7 | 0.0 |
| 1 1 0 | 4.7799 | 18.55 | 4 | 23.2 | 0.3 | 12.0 | 1.8 |
| 2 0 0 | 4.5978 | 19.29 | 2 | 55.2 | 0.8 | 23.7 | 3.3 |
| 1 1 −2 | 4.5883 | 19.33 | 4 | 33.1 | 0.5 | 16.1 | 3.0 |
| 0 0 6 | 4.4726 | 19.83 | 2 | 303.5 | 21.7 | 28.5 | 4.5 |
| 1 1 2 | 4.4218 | 20.06 | 4 | 53.5 | 1.3 | 28.1 | 8.5 |
| 2 0 2 | 4.2069 | 21.10 | 2 | 148.1 | 4.5 | 67.4 | 22.2 |
| 1 1 −4 | 4.0051 | 22.18 | 4 | 215.8 | 17.4 | 106.1 | 100.0 |
| 1 1 4 | 3.7897 | 23.46 | 4 | 57.0 | 1.1 | 33.5 | 9.0 |
| 2 0 4 | 3.6082 | 24.65 | 2 | 233.2 | 8.2 | 107.6 | 41.9 |
| 1 1 5 | 3.4702 | 25.65 | 4 | 25.1 | 0.2 | 15.6 | 1.6 |
| 1 1 −6 | 3.3655 | 26.46 | 4 | 197.6 | 10.1 | 85.1 | 45.8 |
| 0 0 8 | 3.3545 | 26.55 | 2 | 324.8 | 13.5 | 42.7 | 5.7 |
| 1 1 6 | 3.1746 | 28.09 | 4 | 27.5 | 0.2 | 23.8 | 3.2 |
| 1 1 −7 | 3.0798 | 28.97 | 4 | 35.0 | 0.3 | 21.9 | 2.6 |
| 1 1 7 | 2.9088 | 30.71 | 4 | 38.8 | 0.3 | 24.0 | 2.7 |
| 2 0 −8 | 2.8677 | 31.16 | 2 | 21.7 | 0.0 | 34.2 | 2.7 |
| 0 2 0 | 2.7976 | 31.96 | 2 | 183.3 | 2.9 | 77.8 | 13.4 |
| 0 2 1 | 2.7825 | 32.14 | 4 | 17.1 | 0.0 | 24.5 | 2.6 |
| 3 1 0 | 2.6882 | 33.30 | 4 | 134.6 | 2.9 | 70.9 | 20.6 |
| 3 1 −2 | 2.6874 | 33.31 | 4 | 100.0 | 1.6 | 11.4 | 0.5 |
| 0 0 10 | 2.6836 | 33.36 | 2 | 314.0 | 7.7 | 40.2 | 3.3 |
| 0 2 3 | 2.6701 | 33.54 | 4 | 21.2 | 0.1 | 19.3 | 1.5 |
| 3 1 1 | 2.6491 | 33.81 | 4 | 22.3 | 0.1 | 22.8 | 2.1 |
| 1 1 −9 | 2.5990 | 34.48 | 4 | 55.7 | 0.5 | 41.4 | 6.6 |
| 2 0 −10 | 2.4402 | 36.80 | 2 | 202.6 | 2.6 | 100.0 | 17.0 |
| 1 1 −10 | 2.4007 | 37.43 | 4 | 41.8 | 0.2 | 26.2 | 2.3 |
| 2 2 −1 | 2.3929 | 37.56 | 4 | 173.7 | 3.7 | 5.1 | 0.1 |
| 2 2 0 | 2.3900 | 37.61 | 4 | 176.6 | 3.8 | 27.3 | 2.4 |
| 2 2 −2 | 2.3770 | 37.82 | 4 | 190.7 | 4.3 | 21.1 | 1.4 |
| 0 2 6 | 2.3718 | 37.90 | 4 | 37.9 | 0.2 | 30.4 | 3.0 |
| 2 2 1 | 2.3683 | 37.96 | 4 | 204.5 | 5.0 | 27.1 | 2.4 |
| 2 2 −3 | 2.3434 | 38.38 | 4 | 306.2 | 10.8 | 121.8 | 46.9 |
| 2 2 2 | 2.3295 | 38.62 | 4 | 136.4 | 2.1 | 19.4 | 1.2 |
| 3 1 5 | 2.3140 | 38.89 | 4 | 102.1 | 1.2 | 93.0 | 26.7 |
| 3 1 −7 | 2.3107 | 38.95 | 4 | 46.5 | 0.2 | 32.0 | 3.1 |
| 4 0 −2 | 2.3095 | 38.97 | 2 | 312.3 | 5.5 | 59.4 | 5.4 |
| 4 0 0 | 2.2989 | 39.15 | 2 | 325.6 | 5.9 | 65.2 | 6.5 |
| 2 2 −4 | 2.2941 | 39.24 | 4 | 201.6 | 4.5 | 22.6 | 1.5 |
| 2 2 3 | 2.2760 | 39.56 | 4 | 197.1 | 4.2 | 34.0 | 3.5 |
| 0 2 7 | 2.2599 | 39.86 | 4 | 35.0 | 0.1 | 30.6 | 2.8 |
| 4 0 −4 | 2.2538 | 39.97 | 2 | 245.0 | 3.2 | 10.5 | 0.2 |
| 0 0 12 | 2.2363 | 40.30 | 2 | 316.8 | 5.2 | 47.6 | 3.3 |
| 2 2 −5 | 2.2323 | 40.37 | 4 | 114.3 | 1.4 | 37.7 | 4.1 |
| 1 1 −11 | 2.2263 | 40.49 | 4 | 104.7 | 1.1 | 94.8 | 25.8 |
| 4 0 2 | 2.2246 | 40.52 | 2 | 293.8 | 4.4 | 45.8 | 3.0 |
| 2 2 4 | 2.2109 | 40.78 | 4 | 302.4 | 9.2 | 60.1 | 10.2 |
| 3 1 6 | 2.2099 | 40.80 | 4 | 49.3 | 0.2 | 34.3 | 3.3 |
| 2 2 −6 | 2.1610 | 41.76 | 4 | 216.2 | 4.5 | 38.0 | 3.9 |
| 4 0 −6 | 2.1450 | 42.09 | 2 | 261.4 | 3.2 | 107.4 | 15.4 |
| 2 2 5 | 2.1374 | 42.25 | 4 | 198.1 | 3.7 | 45.0 | 5.4 |
| 1 1 11 | 2.1233 | 42.54 | 4 | 21.3 | 0.0 | 23.3 | 1.4 |
| 2 0 −12 | 2.1063 | 42.90 | 2 | 131.0 | 0.8 | 87.3 | 9.9 |
| 3 1 7 | 2.1056 | 42.92 | 4 | 82.2 | 0.6 | 68.3 | 12.1 |
| 4 0 4 | 2.1034 | 42.96 | 2 | 202.7 | 1.8 | 10.2 | 0.1 |
| 2 2 −7 | 2.0835 | 43.40 | 4 | 157.2 | 2.2 | 3.7 | 0.0 |
| 1 1 −12 | 2.0726 | 43.64 | 4 | 37.0 | 0.1 | 22.9 | 1.3 |
| 2 2 6 | 2.0585 | 43.95 | 4 | 182.0 | 2.8 | 44.7 | 5.0 |
| 4 0 −8 | 2.0043 | 45.20 | 2 | 336.7 | 4.5 | 64.8 | 5.0 |
| 3 1 8 | 2.0036 | 45.22 | 4 | 55.5 | 0.2 | 37.0 | 3.2 |
| 2 2 −8 | 2.0025 | 45.25 | 4 | 239.1 | 4.6 | 65.2 | 10.0 |
| 3 1 −10 | 2.0004 | 45.30 | 4 | 21.8 | 0.0 | 25.6 | 1.5 |
| 1 1 12 | 1.9816 | 45.75 | 4 | 10.9 | 0.0 | 23.7 | 1.3 |
| 2 2 7 | 1.9769 | 45.86 | 4 | 201.1 | 3.1 | 48.7 | 5.5 |
| 4 0 6 | 1.9571 | 46.36 | 2 | 60.6 | 0.1 | 96.6 | 10.6 |
| 1 1 −13 | 1.9368 | 46.87 | 4 | 70.4 | 0.4 | 66.5 | 9.8 |
| 2 2 −9 | 1.9204 | 47.30 | 4 | 195.6 | 2.8 | 34.4 | 2.6 |
| 2 2 8 | 1.8948 | 47.97 | 4 | 153.1 | 1.6 | 27.0 | 1.6 |
| 1 1 13 | 1.8561 | 49.04 | 4 | 45.0 | 0.1 | 51.2 | 5.4 |
| 4 0 −10 | 1.8517 | 49.16 | 2 | 263.5 | 2.3 | 39.7 | 1.6 |
| 2 0 −14 | 1.8444 | 49.37 | 2 | 83.8 | 0.2 | 66.7 | 4.5 |
| 2 2 −10 | 1.8389 | 49.53 | 4 | 40.0 | 0.1 | 109.2 | 24.1 |
| 1 3 −1 | 1.8264 | 49.89 | 4 | 38.0 | 0.1 | 29.4 | 1.7 |
| 1 3 1 | 1.8209 | 50.05 | 4 | 71.6 | 0.3 | 61.7 | 7.6 |
| 2 2 9 | 1.8138 | 50.26 | 4 | 168.1 | 1.8 | 12.3 | 0.3 |
| 4 0 8 | 1.8041 | 50.55 | 2 | 454.2 | 6.4 | 183.2 | 32.8 |
| 1 3 3 | 1.7831 | 51.19 | 4 | 19.3 | 0.0 | 37.9 | 2.7 |
| 1 3 −4 | 1.7737 | 51.48 | 4 | 140.6 | 1.2 | 83.2 | 13.1 |
| 2 2 −11 | 1.7594 | 51.93 | 4 | 199.5 | 2.3 | 53.5 | 5.4 |
| 5 1 −2 | 1.7567 | 52.02 | 4 | 60.1 | 0.2 | 36.1 | 2.4 |
| 4 2 −4 | 1.7551 | 52.07 | 4 | 65.3 | 0.2 | 61.6 | 7.1 |
| 1 3 4 | 1.7537 | 52.11 | 4 | 47.5 | 0.1 | 38.5 | 2.8 |
| 5 1 0 | 1.7471 | 52.32 | 4 | 50.8 | 0.1 | 27.5 | 1.4 |
| 1 1 14 | 1.7443 | 52.41 | 4 | 38.2 | 0.1 | 32.6 | 2.0 |
| 1 3 −5 | 1.7422 | 52.48 | 4 | 22.3 | 0.0 | 27.0 | 1.3 |
| 2 2 10 | 1.7351 | 52.71 | 4 | 151.1 | 1.3 | 25.5 | 1.2 |
| 4 2 −5 | 1.7317 | 52.83 | 4 | 27.9 | 0.0 | 26.3 | 1.3 |
| 1 3 5 | 1.7186 | 53.26 | 4 | 46.2 | 0.1 | 48.4 | 4.2 |
| 5 1 2 | 1.7093 | 53.57 | 4 | 219.6 | 2.6 | 152.7 | 41.5 |
| 1 3 −6 | 1.7054 | 53.70 | 4 | 155.2 | 1.3 | 102.2 | 18.5 |
| 4 2 −6 | 1.7022 | 53.81 | 4 | 164.7 | 1.5 | 103.0 | 18.7 |
| 4 0 −12 | 1.7014 | 53.84 | 2 | 228.5 | 1.4 | 41.9 | 1.5 |
| 2 2 −12 | 1.6827 | 54.49 | 4 | 271.9 | 3.9 | 108.0 | 20.2 |
| 4 2 4 | 1.6812 | 54.54 | 4 | 38.1 | 0.1 | 35.3 | 2.2 |
| 1 3 6 | 1.6789 | 54.62 | 4 | 36.1 | 0.1 | 36.2 | 2.3 |
| 0 0 16 | 1.6772 | 54.68 | 2 | 281.6 | 2.1 | 69.6 | 4.2 |
| 1 3 −7 | 1.6644 | 55.14 | 4 | 30.8 | 0.0 | 28.2 | 1.4 |
| 2 2 11 | 1.6595 | 55.32 | 4 | 216.3 | 2.4 | 80.6 | 11.0 |
| 4 0 10 | 1.6563 | 55.43 | 2 | 253.7 | 1.6 | 66.3 | 3.7 |
| 5 1 4 | 1.6484 | 55.72 | 4 | 102.2 | 0.5 | 81.7 | 11.2 |
| 1 1 15 | 1.6443 | 55.87 | 4 | 45.7 | 0.1 | 38.2 | 2.4 |
| 3 1 12 | 1.6415 | 55.97 | 4 | 160.4 | 1.3 | 93.3 | 14.4 |
| 3 1 −14 | 1.6390 | 56.07 | 4 | 142.4 | 1.0 | 112.2 | 20.8 |
| 4 2 −8 | 1.6293 | 56.43 | 4 | 120.1 | 0.7 | 78.3 | 10.0 |
| 5 1 −8 | 1.6222 | 56.70 | 4 | 41.9 | 0.1 | 32.0 | 1.7 |
| 2 2 −13 | 1.6094 | 57.19 | 4 | 179.9 | 1.5 | 55.2 | 4.9 |
| 4 2 6 | 1.6037 | 57.42 | 4 | 124.5 | 0.7 | 85.0 | 11.5 |
| 3 3 −1 | 1.5960 | 57.72 | 4 | 45.2 | 0.1 | 50.3 | 4.0 |
| 3 3 0 | 1.5933 | 57.82 | 4 | 85.8 | 0.3 | 48.1 | 3.6 |
| 3 3 −2 | 1.5931 | 57.83 | 4 | 141.1 | 0.9 | 79.6 | 10.0 |
| 1 3 8 | 1.5902 | 57.95 | 4 | 184.0 | 1.5 | 139.3 | 30.5 |
| 2 2 12 | 1.5873 | 58.06 | 4 | 170.2 | 1.3 | 43.0 | 2.9 |
| 3 3 −3 | 1.5847 | 58.17 | 4 | 41.7 | 0.1 | 39.4 | 2.4 |
| 0 2 14 | 1.5813 | 58.31 | 4 | 129.2 | 0.8 | 67.3 | 7.1 |
| 5 1 6 | 1.5715 | 58.70 | 4 | 46.7 | 0.1 | 38.4 | 2.3 |
| 3 3 −4 | 1.5710 | 58.73 | 4 | 42.4 | 0.1 | 39.8 | 2.4 |
| 5 1 −10 | 1.5414 | 59.97 | 4 | 81.6 | 0.3 | 52.3 | 4.1 |
| 2 2 −14 | 1.5399 | 60.03 | 4 | 223.8 | 2.1 | 89.9 | 12.0 |
| 6 0 −4 | 1.5320 | 60.37 | 2 | 147.7 | 0.5 | 105.0 | 8.1 |
| 1 3 −10 | 1.5267 | 60.60 | 4 | 44.9 | 0.1 | 30.3 | 1.4 |
| 2 0 16 | 1.5216 | 60.83 | 2 | 132.6 | 0.4 | 101.1 | 7.5 |
| 4 0 12 | 1.5199 | 60.91 | 2 | 222.1 | 1.0 | 61.0 | 2.7 |
| 4 2 8 | 1.5162 | 61.07 | 4 | 141.5 | 0.8 | 88.5 | 11.4 |
| 1 3 10 | 1.4952 | 62.02 | 4 | 147.5 | 0.9 | 113.4 | 18.2 |
| 3 1 14 | 1.4927 | 62.14 | 4 | 92.2 | 0.3 | 63.8 | 5.8 |
| 0 0 18 | 1.4909 | 62.22 | 2 | 260.9 | 1.3 | 72.0 | 3.7 |
| 3 1 −16 | 1.4905 | 62.24 | 4 | 188.1 | 1.4 | 142.4 | 28.6 |
| 2 2 −15 | 1.4741 | 63.01 | 4 | 145.0 | 0.8 | 29.9 | 1.2 |
| 2 2 14 | 1.4544 | 63.96 | 4 | 189.2 | 1.3 | 61.0 | 5.0 |
| 5 1 −12 | 1.4542 | 63.97 | 4 | 126.8 | 0.6 | 75.4 | 7.7 |
| 1 1 −18 | 1.4475 | 64.30 | 4 | 127.4 | 0.6 | 87.9 | 10.4 |
| 5 1 9 | 1.4418 | 64.59 | 4 | 28.3 | 0.0 | 31.2 | 1.3 |
| 3 3 −9 | 1.4407 | 64.64 | 4 | 56.0 | 0.1 | 69.4 | 6.4 |
| 0 2 16 | 1.4385 | 64.75 | 4 | 49.9 | 0.1 | 32.7 | 1.4 |
| 2 2 −16 | 1.4122 | 66.11 | 4 | 154.3 | 0.8 | 43.8 | 2.5 |
| 3 3 8 | 1.4077 | 66.35 | 4 | 36.5 | 0.0 | 35.1 | 1.6 |
| 0 4 0 | 1.3988 | 66.83 | 2 | 101.7 | 0.2 | 52.1 | 1.7 |
| 4 0 14 | 1.3970 | 66.93 | 2 | 199.5 | 0.7 | 51.9 | 1.7 |
| 0 4 1 | 1.3969 | 66.93 | 4 | 205.7 | 1.4 | 52.1 | 3.4 |
| 0 4 3 | 1.3820 | 67.75 | 4 | 231.3 | 1.7 | 66.8 | 5.6 |
| 2 0 18 | 1.3736 | 68.22 | 2 | 220.1 | 0.8 | 209.3 | 27.1 |
| 2 2 −17 | 1.3541 | 69.34 | 4 | 169.5 | 0.9 | 60.3 | 4.4 |
| 5 1 11 | 1.3537 | 69.37 | 4 | 26.6 | 0.0 | 36.0 | 1.6 |
| 0 4 5 | 1.3536 | 69.37 | 4 | 270.3 | 2.3 | 105.1 | 13.4 |
| 6 2 −2 | 1.3507 | 69.54 | 4 | 13.7 | 0.0 | 73.3 | 6.5 |
| 6 2 −1 | 1.3491 | 69.64 | 4 | 188.7 | 1.1 | 76.4 | 7.0 |
| 6 2 −3 | 1.3489 | 69.65 | 4 | 165.6 | 0.8 | 55.0 | 3.6 |
| 6 2 0 | 1.3441 | 69.93 | 4 | 166.4 | 0.8 | 64.9 | 5.0 |
| 6 2 −4 | 1.3437 | 69.96 | 4 | 294.1 | 2.6 | 155.7 | 29.0 |

## Limits

As a test, six supercells were drawn from the harmonic phonons' own distribution of displacements, with zero-point motion. This is the rms force that the harmonic constants miss in them, as a share of the whole, at the first of 100, 300 and 600 K where it passes 40%. The test's supercell is smaller than the phonons', and has harmonic constants of its own. A large share need not shift an element's mean frequency much.

| T (K) | All atoms of S1 | O | F | Fe | Pd |
| --- | --- | --- | --- | --- | --- |
| 600 | 37% | 34% | 39% | 40% | 28% |

Texture, absorption, anomalous scattering and diffuse scattering are left out. The neutron pattern is the nuclei's alone, with no magnetic lines. For Fe in S1 40% of the rms force isn't harmonic at 600 K, so that element's motion is rough from there. No separate long-range electric term is added to the phonons, so the splitting of longitudinal from transverse optical modes is missing at Γ and rough near it. Fluorescence from Fe would raise the background at this wavelength (copper Kα₁).


Relaxed in the learned potential, S1 has the same structure as S3 and S4, with no atom over 0.01 Å from its counterpart. So the
  thermal motion and expansion here are that one structure's, and can't tell those polymorphs apart.